# The vibrations of DyZnBi2Cl11

The nominal charges in DyZnBi2Cl11 are Dy +3, Zn +2, Bi +3 and Cl -1. These are the harmonic vibrations of its low states, in a learned interatomic potential.

## S1, at 0.0 meV/atom

Harmonic phonons, in a supercell of 180 atoms: the mean frequency is 4.66 THz and the highest 9.42 THz.
This small supercell only interpolates most wave vectors, so imaginary modes in it are weak evidence of instability. They came out at q = (0.5, 0, 0), 0.99i THz (its cell is too large to follow); q = (0.5, 0, 0.5), 0.98i THz (its cell is too large to follow); q = (0.5, 0.5, 0), 0.95i THz (its cell is too large to follow); q = (0.5, 0.5, 0.5), 0.94i THz (its cell is too large to follow).
On the mesh, 0.4% of the modes came out below 0.3i THz. Imaginary modes count as real in what follows.
The zero-point energy is 28.9 meV/atom. The vibrational free energy is -35.3 meV/atom at 300 K and -367.5 at 900 K, with entropies of 4.54 and 7.76 k per atom.

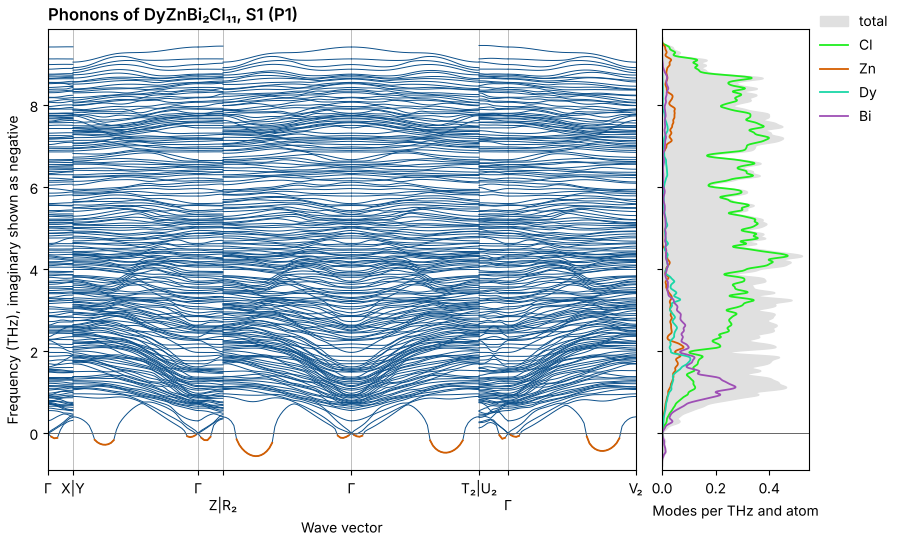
The phonon dispersion of S1, the lowest state, and its density of states by element, from finite displacements in a supercell of 960 atoms in the learned potential, with no splitting of longitudinal and transverse optical modes at Γ. A branch dips to 0.57i THz, but only where it is interpolated: at the wave vectors that the supercell holds, none is imaginary. The search's smaller supercell had given 0.99i THz at q = (0.5, 0, 0), which this one doesn't bear out. The top tenth of the frequency range, which ends near 9.5 THz, is 84% Cl by kinetic energy, and the lowest 15% of the modes are 48% Bi and 30% Cl.

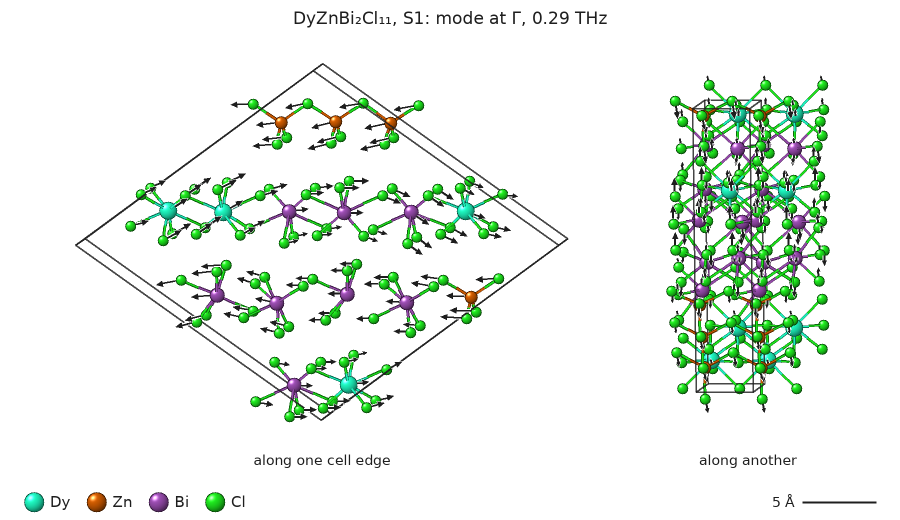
The lowest optical mode at Γ, in S1: 0.29 THz (10 cm⁻¹). By kinetic energy it is 38% Bi, 38% Cl, 13% Dy and 11% Zn. The arrows give the atoms' displacements, much enlarged and seen along two edges of the cell. Those under 15% of the largest are left out.

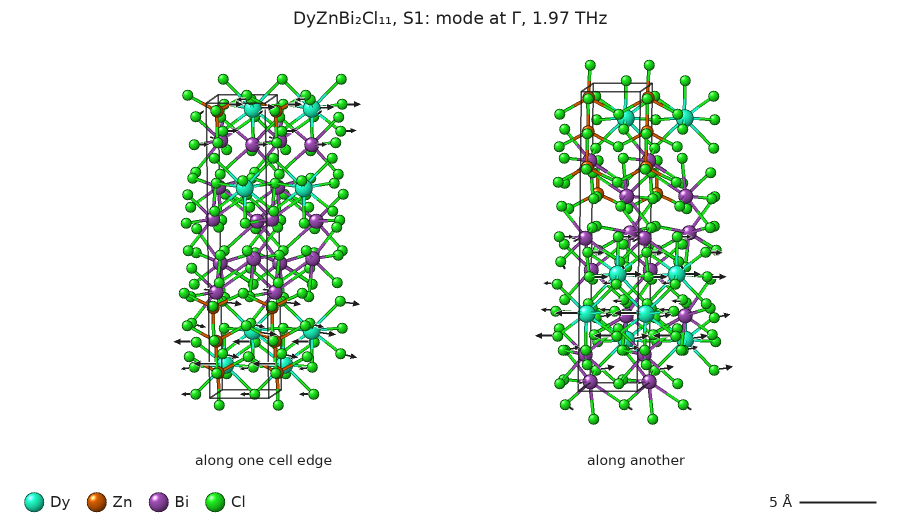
The mode at Γ in which Dy carries most of the motion, in S1: 1.97 THz (66 cm⁻¹). By kinetic energy it is 70% Dy and 24% Cl. The arrows give the atoms' displacements, much enlarged and seen along two edges of the cell. Those under 15% of the largest are left out.

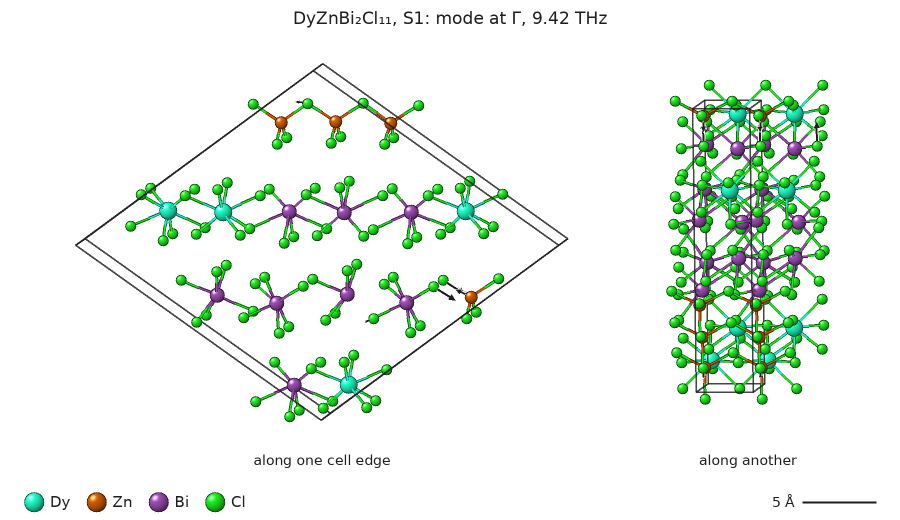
The highest mode at Γ, in S1: 9.42 THz (314 cm⁻¹). By kinetic energy it is 69% Cl and 30% Zn. The arrows give the atoms' displacements, much enlarged and seen along two edges of the cell. Those under 15% of the largest are left out.

## S22, at +0.2 meV/atom

Harmonic phonons, in a supercell of 180 atoms: the mean frequency is 4.64 THz and the highest 9.78 THz.
This small supercell only interpolates most wave vectors, so imaginary modes in it are weak evidence of instability. They came out at q = (0.5, 0.5, 0.5), 0.87i THz (its cell is too large to follow); q = (0.5, 0.5, 0), 0.85i THz (its cell is too large to follow); q = (0.5, 0, 0), 0.81i THz (its cell is too large to follow); q = (0.5, 0, 0.5), 0.80i THz (its cell is too large to follow).
On the mesh, 0.4% of the modes came out below 0.3i THz. Imaginary modes count as real in what follows.
The zero-point energy is 28.8 meV/atom. The vibrational free energy is -37.0 meV/atom at 300 K and -372.8 at 900 K, with entropies of 4.61 and 7.83 k per atom.

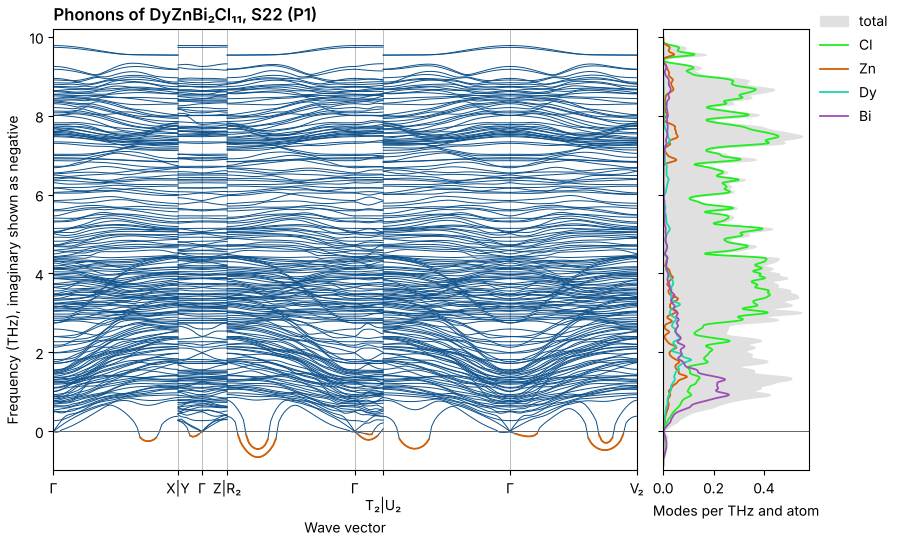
The phonon dispersion of S22, at +0.2 meV/atom, and its density of states by element, from finite displacements in a supercell of 960 atoms in the learned potential, with no splitting of longitudinal and transverse optical modes at Γ. A branch dips to 0.66i THz, but only where it is interpolated: at the wave vectors that the supercell holds, none is imaginary. The search's smaller supercell had given 0.87i THz at q = (0.5, 0.5, 0.5), which this one doesn't bear out. The top tenth of the frequency range, which ends near 9.8 THz, is 79% Cl and 16% Zn by kinetic energy, and the lowest 15% of the modes are 50% Bi and 29% Cl.

## S38, at +0.3 meV/atom

Harmonic phonons, in a supercell of 90 atoms: the mean frequency is 4.60 THz and the highest 9.90 THz.
This small supercell only interpolates most wave vectors, so imaginary modes in it are weak evidence of instability. They came out at q = (0.5, 0, 0), 0.84i THz (its cell is too large to follow); q = (0.5, 0, 0.5), 0.81i THz (its cell is too large to follow); q = (0, 0.5, 0), 0.68i THz (its cell is too large to follow); q = (0, 0.5, 0.5), 0.66i THz (its cell is too large to follow).
On the mesh, 0.6% of the modes came out below 0.3i THz. Imaginary modes count as real in what follows.
The zero-point energy is 28.6 meV/atom. The vibrational free energy is -38.4 meV/atom at 300 K and -376.8 at 900 K, with entropies of 4.66 and 7.88 k per atom.

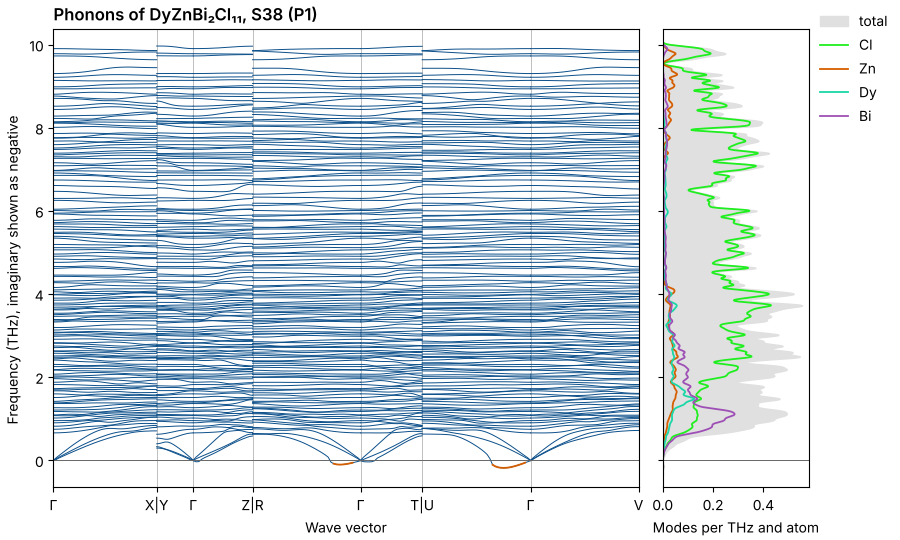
The phonon dispersion of S38, at +0.3 meV/atom, and its density of states by element, from finite displacements in a supercell of 720 atoms in the learned potential, with no splitting of longitudinal and transverse optical modes at Γ. A branch dips to 0.19i THz, but only where it is interpolated: at the wave vectors that the supercell holds, none is imaginary. The search's smaller supercell had given 0.84i THz at q = (0.5, 0, 0), which this one doesn't bear out. The top tenth of the frequency range, which ends near 10.0 THz, is 77% Cl and 20% Zn by kinetic energy, and the lowest 15% of the modes are 46% Bi and 32% Cl.
